# Isotope shifts of the vibrations: Fe5Pd4O2F14, polymorph S1

The nominal charges in Fe5Pd4O2F14 are Fe +2, Pd +2, O -2 and F -1.

The modes are from r²SCAN+rVV10 with a Hubbard U of 5.55 eV on Fe and 4.22 eV on Pd, in our DFT code. The log of the vibrations tells of the spins and the U.

Warning: this structure differs from the one that VASP relaxed: a Pd–F bond grew from 1.99 to 2.20 Å.

Changing an isotope changes the masses and leaves the force constants alone, so the shifts show which atoms each line belongs to. The dynamical matrix was built again from the force constants that were calculated for the vibrations at Γ, with each of the elements below in turn given another mass, and modes were paired by the overlap of their eigenvectors. A star marks a pair whose squared overlap is under 0.7, where the new mass mixes neighbouring modes and the shift means little. The masses are physical constants.

| Element | Usual mass (amu) | Substituted mass (amu) |
| --- | --- | --- |
| O | 15.999 | 17.999 |
| Fe | 55.845 | 56.935 |

| cm⁻¹ | Symmetry | O's share (%), and shift with ¹⁸O (cm⁻¹) | Fe's share (%), and shift with ⁵⁷Fe (cm⁻¹) |
| --- | --- | --- | --- |
| 20.5 | Bg | 4, -0.06 | 4, -0.01 |
| 23.4 | Bu | 0, -0.01 | 46, -0.11 |
| 25.2 | Ag | 6, -0.09 | 3, -0.01 |
| 27.7 | Bg | 5, -0.08 | 15, -0.04 |
| 29.3 | Bu | 2, -0.03 | 16, -0.05 |
| 34.4 | Au | 2, -0.04 | 32, -0.11 |
| 36.2 | Au | 1, -0.02 | 44, -0.15 |
| 54.4 | Au | 0, -0.01 | 40, -0.21 |
| 55.6 | Bg | 1, -0.03 | 22, -0.12 |
| 64.4 | Bu | 1, -0.04 | 28, -0.17 |
| 71.3 | Bg | 0, 0.00 | 39, -0.27 |
| 72.7 | Ag | 0, -0.01 | 39, -0.28 |
| 77.4 | Ag | 1, -0.05 | 37, -0.28 |
| 80.3 | Bu | 1, -0.03 | 13, -0.10 |
| 84.7 | Bg | 1, -0.07 | 1, -0.01 |
| 85.5 | Bu | 2, -0.09 | 2, -0.02 |
| 94.9 | Bg | 0, -0.01 | 4, -0.03 |
| 96.1 | Au | 1, -0.06 | 16, -0.15 |
| 96.7 | Ag | 0, -0.02 | 1, -0.01 |
| 104.3 | Bu | 0, -0.01 | 6, -0.07 |
| 105.7 | Bg | 0, -0.02 | 15, -0.15 |
| 106.4 | Au | 1, -0.06 | 6, -0.06 |
| 108.2 | Ag | 1, -0.09 | 26, -0.28 |
| 114.8 | Bu | 0, -0.02 | 11, -0.12 |
| 115.5 | Bg | 0, -0.01 | 7, -0.07 |
| 118.2 | Au | 1, -0.04 | 8, -0.10 |
| 119.2 | Ag | 1, -0.08 | 9, -0.11 |
| 120.1 | Au | 1, -0.11 | 13, -0.15 |
| 121.0 | Ag | 1, -0.05 | 9, -0.10 |
| 123.5 | Bu | 0, -0.03 | 10, -0.12 |
| 131.3 | Bg | 0, -0.01 | 12, -0.16 |
| 134.6 | Au | 1, -0.08 | 2, -0.03 |
| 134.8 | Ag | 0, 0.00 | 1, -0.02 |
| 135.2 | Bg | 1, -0.05 | 14, -0.18 |
| 136.6 | Bu | 0, -0.01 | 15, -0.20 |
| 138.8 | Ag | 7, -0.66 | 2, -0.02 |
| 140.6 | Au | 9, -0.74 | 3, -0.05 |
| 146.5 | Au | 2, -0.13 | 6, -0.09 |
| 147.2 | Ag | 4, -0.34 | 3, -0.04 |
| 150.1 | Bg | 4, -0.42 | 2, -0.02 |
| 150.3 | Bu | 5, -0.44 | 1, -0.02 |
| 163.3 | Ag | 2, -0.18 | 14, -0.22 |
| 164.5 | Au | 6, -0.66 | 31, -0.50 |
| 164.5 | Bg | 0, 0.00 | 6, -0.09 |
| 170.6 | Ag | 6, -0.58 | 24, -0.40 |
| 173.8 | Bu | 0, -0.03 | 8, -0.14 |
| 174.9 | Au | 2, -0.23 | 13, -0.22 |
| 178.9 | Bu | 0, 0.00 | 12, -0.21 |
| 179.3 | Au | 0, -0.01 | 11, -0.20 |
| 184.9 | Bg | 0, -0.01 | 21, -0.38 |
| 185.8 | Ag | 0, -0.02 | 21, -0.38 |
| 191.6 | Bu | 1, -0.09 | 29, -0.53 |
| 193.5 | Bg | 1, -0.12 | 22, -0.41 |
| 195.2 | Bu | 0, -0.05 | 32, -0.60 |
| 195.2 | Au | 0, -0.01 | 28, -0.54 |
| 199.2 | Ag | 0, -0.01 | 19, -0.37 |
| 199.3 | Bg | 1, -0.09 | 33, -0.63 |
| 208.7 | Bu | 0, -0.06 | 38, -0.77 |
| 209.0 | Ag | 0, -0.03 | 32, -0.63 |
| 210.3 | Au | 0, -0.06 | 37, -0.76 |
| 210.4 | Bg | 0, -0.05 | 27, -0.53 |
| 213.1 | Au | 0, -0.02 | 42, -0.86 |
| 213.3 | Bu | 0, -0.04 | 39, -0.80 |
| 220.6 | Au | 2, -0.28 | 30, -0.64 |
| 222.7 | Bu | 0, -0.06 | 32, -0.70 |
| 234.0 | Bg | 0, -0.02 | 16, -0.35 |
| 234.1 | Ag | 0, -0.03 | 16, -0.37 |
| 234.3 | Bu | 0, -0.02 | 22, -0.50 |
| 234.9 | Au | 0, -0.01 | 28, -0.64 |
| 240.3 | Au | 1, -0.17 | 19, -0.43 |
| 241.0 | Au | 1, -0.17 | 2, -0.03 |
| 241.0 | Ag | 1, -0.16 | 0, -0.01 |
| 241.7 | Bu | 1, -0.08 | 23, -0.53 |
| 249.6 | Bg | 1, -0.15 | 9, -0.23 |
| 252.0 | Bu | 0, -0.02 | 1, -0.03 |
| 255.1 | Bg | 2, -0.27 | 11, -0.28 |
| 258.8 | Ag | 2, -0.28 | 30, -0.80 |
| 264.2 | Bg | 1, -0.16 | 1, -0.04 |
| 264.6 | Ag | 2, -0.37 | 21, -0.47 |
| 265.8 | Bu | 6, -0.99 | 7, -0.17 |
| 274.9 | Bg | 5, -0.86 | 31, -0.82 |
| 282.6 | Au | 1, -0.27 | 21, -0.57 |
| 285.5 | Bu | 0, -0.08 | 20, -0.55 |
| 290.4 | Ag | 0, -0.05 | 11, -0.33 |
| 292.2 | Bg | 0, -0.04 | 11, -0.33 |
| 294.3 | Au | 1, -0.12 | 31, -0.96 |
| 296.4 | Ag | 0, -0.07 | 14, -0.42 |
| 298.1 | Au | 3, -0.51 | 34, -0.90 |
| 298.3 | Bu | 3, -0.61 | 49, -1.41 |
| 300.2 | Bg | 1, -0.12 | 15, -0.43 |
| 300.7 | Ag | 3, -0.60 | 15, -0.44 |
| 311.5 | Ag | 2, -0.39 | 40, -1.17 |
| 312.9 | Bg | 1, -0.19 | 41, -1.22 |
| 321.2 | Au | 2, -0.43 | 30, -0.91 |
| 322.3 | Bu | 1, -0.28 | 23, -0.78 |
| 324.2 | Bu | 1, -0.12 | 25, -0.71 |
| 328.0 | Bg | 1, -0.19 | 13, -0.40 |
| 330.1 | Ag | 5, -1.07 | 54, -1.69 |
| 335.7 | Bg | 5, -1.11 | 58, -1.87 |
| 348.3 | Au | 3, -0.91 | 64, -2.14 |
| 350.6 | Bu | 1, -0.36 | 64, -2.18 |
| 354.0 | Au | 1, -0.35 | 66, -2.22 |
| 355.0 | Bu | 2, -0.78 | 68, -2.31 |
| 363.8 | Bg | 5, -4.70* | 38, -1.34 |
| 364.8 | Ag | 0, -0.08 | 40, -1.41 |
| 380.0 | Bu | 46, -17.50* | 40, -1.70 |
| 382.9 | Au | 2, -1.66 | 74, -2.73 |
| 384.2 | Bg | 92, -16.33* | 3, -0.10 |
| 386.8 | Bu | 50, -3.18* | 36, -1.09 |
| 405.7 | Au | 80, -17.19 | 12, -0.45 |
| 409.1 | Ag | 86, -19.85 | 10, -0.41 |
| 425.9 | Ag | 2, -1.14* | 3, -0.11 |
| 426.9 | Bg | 1, -0.34 | 3, -0.11 |
| 444.9 | Au | 74, -19.62 | 2, -0.11 |
| 446.2 | Ag | 74, -19.05* | 1, -0.03 |
| 451.1 | Ag | 5, -0.44 | 17, -0.71 |
| 451.3 | Bg | 1, -0.77 | 16, -0.69 |
| 452.8 | Au | 8, -1.43 | 20, -0.83 |
| 454.9 | Bu | 4, -3.33* | 21, -0.91 |
| 469.5 | Bu | 28, -11.34* | 17, -0.76 |
| 472.3 | Bg | 29, -15.11* | 20, -0.92 |
| 473.4 | Ag | 4, -1.00 | 23, -1.02 |
| 477.9 | Au | 1, -0.22 | 18, -0.82 |
| 479.5 | Bu | 17, -3.15* | 14, -0.64 |
| 481.0 | Bg | 44, -4.97* | 10, -0.46 |
| 487.0 | Au | 2, -0.47 | 19, -0.89 |
| 489.0 | Bu | 27, -3.40 | 12, -0.57 |
| 503.2 | Ag | 1, -0.33 | 18, -0.89 |
| 504.9 | Bg | 6, -0.97 | 17, -0.80 |
| 509.9 | Au | 1, -0.21 | 17, -0.81 |
| 510.9 | Bu | 3, -0.48 | 16, -0.78 |
| 513.4 | Ag | 0, -0.06 | 16, -0.79 |
| 513.9 | Bg | 1, -0.25 | 16, -0.78 |
| 516.3 | Bu | 1, -0.19 | 15, -0.76 |
| 516.5 | Au | 0, -0.06 | 16, -0.77 |
| 530.5 | Au | 11, -3.86 | 17, -0.86 |
| 533.5 | Bu | 5, -1.78 | 16, -0.80 |
| 630.5 | Ag | 0, -0.71* | 8, -0.49 |
| 630.5 | Bg | 0, -0.01 | 7, -0.46 |
| 635.5 | Au | 3, -4.79* | 8, -0.46 |
| 636.1 | Bu | 1, -0.38 | 9, -0.56 |
| 638.6 | Ag | 9, -7.40* | 8, -0.49 |
| 641.1 | Bg | 2, -1.49 | 12, -0.71 |
| 663.1 | Au | 72, -22.36* | 13, -0.81 |
| 678.0 | Ag | 74, -23.41 | 17, -1.10 |
| 702.5 | Bu | 82, -32.35 | 8, -0.55 |
| 713.9 | Bg | 83, -33.11 | 11, -0.72 |

For a small change of mass, or a mode that the element dominates, and unless the mode mixes with a near one of its own symmetry, a shift is close to ω[√(1 − s(1 − m/m′)) − 1], where m and m′ are the two masses and s is the element's share of the kinetic energy. That is exact for a diatomic molecule, and for any mode to first order in the change of mass. For the mode at 714 cm⁻¹ (Bg) with ¹⁸O that is 713.9 × [√(1 − 0.834 × 0.1111) − 1] = -33.91 cm⁻¹, against -33.11 from the whole matrix. The shifts are harmonic, and leave out the change of volume and the disorder of a mixture of isotopes.

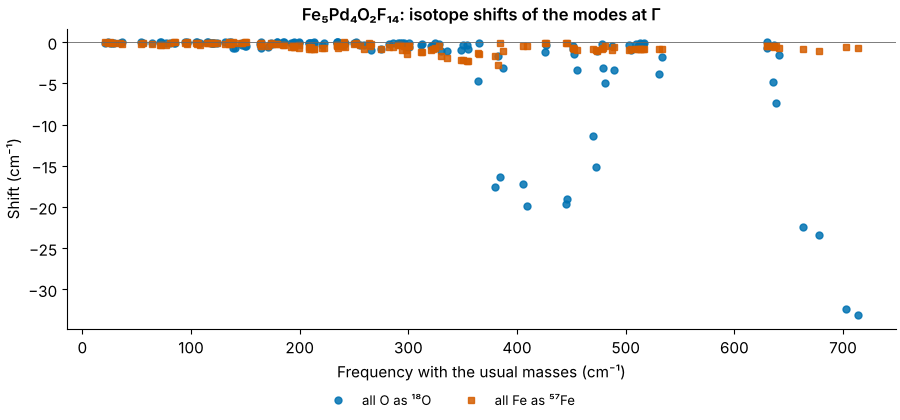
How far each real mode at Γ of polymorph S1 of Fe5Pd4O2F14 moves when all atoms of one element are given another isotope's mass.
